# Powder patterns and thermal motion: In4TeCl16, polymorph S8

DFT here is VASP in r²SCAN+rVV10.

The nominal charges in In4TeCl16 are In +3, Te +4 and Cl -1.

The phonons here are calculated in the learned interatomic potential that was used for the structure search.

A powder pattern is how a laboratory would recognise the phase. The lines' places follow from the cell by Bragg's law, λ = 2d sin θ, and their strengths from the structure factor F = Σ f·exp(−2π² g·U·g)·exp(2πi g·r), summed over the atoms. Here g is the reciprocal vector of length 1/d, r an atom's place, U its tensor of mean square displacements, and f its scattering strength. For X-rays f starts at the atomic number and falls with sin θ/λ, and for neutrons it's a fixed length, which doesn't grow with the atomic number. Both come from standard tables for neutral, natural atoms. The wavelength is set to λ = 1.5406 Å (copper Kα₁) throughout.

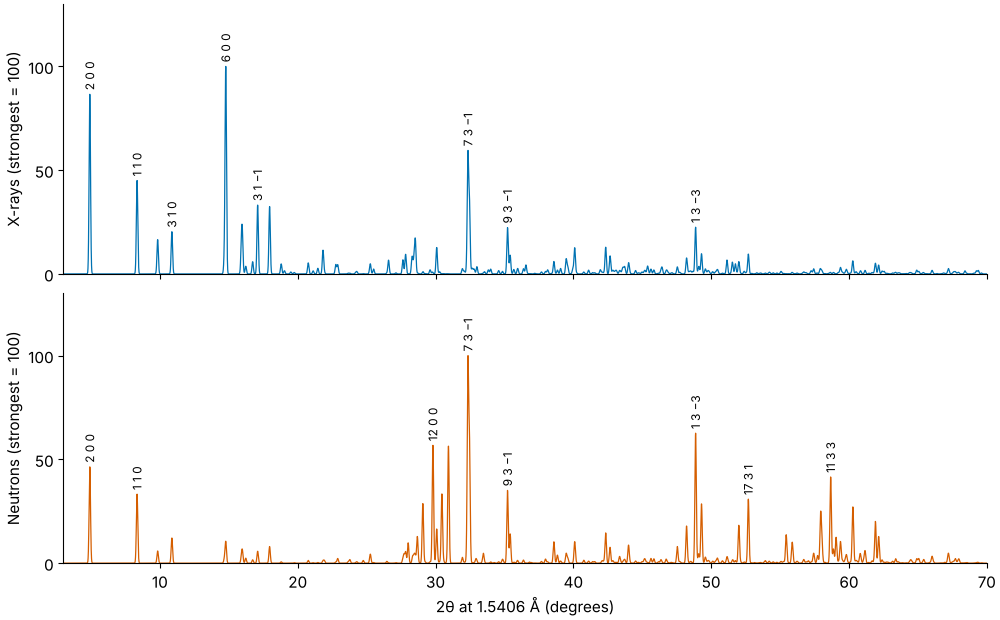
The calculated powder pattern of S8, for X-rays (top) and neutrons (bottom). Lines are given a full width of 0.12°, and some strong peaks are labelled, in the conventional cell of S8, by the reflection that adds the most at their top.

## Polymorph S8

DFT's static cell, in C2, has a = 35.399, b = 11.029 and c = 6.433 Å, with α = 90.0°, β = 94.2° and γ = 90.0°. The thermal strain comes from the learned potential's phonons in twelve strained cells. To first order it is the elastic compliance times Σ E·γ/V, where E is a mode's energy with its zero-point part, γ its Grüneisen tensor and V the volume. At 300 K that gives 1.80%, 0.47% and 0.56% along a, b and c. The cell then has a = 36.036, b = 11.081 and c = 6.469 Å, with α = 90.0°, β = 94.3° and γ = 90.0°, which is 2.8% larger in volume. The fractional coordinates are left as DFT's.

### Thermal motion

An atom of mass m has U = Σ E·e·e*/(m·ω²), averaged over the mesh's wave vectors and summed over the branches, where E is a mode's energy with its zero-point part and e the atom's part of its eigenvector. These come from the learned potential's harmonic phonons, on a mesh of 12×8×4. A finite mesh misses a little of the longest waves' motion. At 300 K the distinct sites have the following, in Å², with B = 8π²U for the mean.

| Element and Wyckoff letter | x | y | z | Least U | Middle | Greatest | Mean U | B |
| --- | --- | --- | --- | --- | --- | --- | --- | --- |
| Cl c | 0.8750 | 0.3624 | 0.7852 | 0.0182 | 0.0189 | 0.0414 | 0.0262 | 2.07 |
| Cl c | 0.8755 | 0.5099 | 0.2859 | 0.0189 | 0.0204 | 0.0372 | 0.0255 | 2.01 |
| Cl c | 0.6245 | 0.1885 | 0.1793 | 0.0191 | 0.0208 | 0.0389 | 0.0263 | 2.07 |
| Cl c | 0.8738 | 0.0127 | 0.7921 | 0.0179 | 0.0189 | 0.0362 | 0.0243 | 1.92 |
| Cl c | 0.8731 | 0.8584 | 0.2939 | 0.0183 | 0.0200 | 0.0330 | 0.0238 | 1.88 |
| Cl c | 0.9605 | 0.3528 | 0.1406 | 0.0408 | 0.0594 | 0.1099 | 0.0700 | 5.53 |
| Cl c | 0.5394 | 0.3467 | 0.3602 | 0.0399 | 0.0678 | 0.1061 | 0.0713 | 5.63 |
| Cl c | 0.5427 | 0.5061 | 0.8361 | 0.0320 | 0.0492 | 0.1065 | 0.0626 | 4.94 |
| Cl c | 0.9571 | 0.1942 | 0.6646 | 0.0286 | 0.0485 | 0.0977 | 0.0583 | 4.60 |
| Cl c | 0.7076 | 0.5112 | 0.8897 | 0.0178 | 0.0196 | 0.0347 | 0.0241 | 1.90 |
| Cl c | 0.7060 | 0.0137 | 0.3963 | 0.0180 | 0.0190 | 0.0367 | 0.0246 | 1.94 |
| Cl c | 0.7924 | 0.1881 | 0.5794 | 0.0191 | 0.0202 | 0.0354 | 0.0249 | 1.97 |
| Cl c | 0.7937 | 0.3609 | 0.1044 | 0.0178 | 0.0201 | 0.0347 | 0.0242 | 1.91 |
| Cl c | 0.8743 | 0.1844 | 0.3150 | 0.0189 | 0.0194 | 0.0317 | 0.0233 | 1.84 |
| Cl c | 0.7925 | 0.8612 | 0.6110 | 0.0180 | 0.0189 | 0.0359 | 0.0243 | 1.92 |
| Cl c | 0.7926 | 0.6845 | 0.0776 | 0.0187 | 0.0193 | 0.0345 | 0.0242 | 1.91 |
| In c | 0.8344 | 0.5196 | 0.9461 | 0.0156 | 0.0170 | 0.0282 | 0.0203 | 1.60 |
| In c | 0.8341 | 0.3534 | 0.4460 | 0.0154 | 0.0171 | 0.0277 | 0.0201 | 1.58 |
| In c | 0.8331 | 0.0192 | 0.4511 | 0.0156 | 0.0170 | 0.0266 | 0.0197 | 1.56 |
| In c | 0.8334 | 0.8539 | 0.9511 | 0.0155 | 0.0171 | 0.0269 | 0.0198 | 1.57 |
| Te a | 0.0000 | 0.2093 | 0.0000 | 0.0273 | 0.0345 | 0.0625 | 0.0414 | 3.27 |
| Te b | 0.0000 | 0.9907 | 0.5000 | 0.0293 | 0.0366 | 0.0651 | 0.0437 | 3.45 |

| T (K) | Mean U of Cl | Mean U of In | Mean U of Te |
| --- | --- | --- | --- |
| 0 | 0.0043 | 0.0019 | 0.0025 |
| 100 | 0.0125 | 0.0069 | 0.0144 |
| 200 | 0.0235 | 0.0134 | 0.0285 |
| 300 | 0.0349 | 0.0200 | 0.0426 |
| 400 | 0.0463 | 0.0266 | 0.0567 |
| 600 | 0.0692 | 0.0398 | 0.0850 |
| 900 | 0.1036 | 0.0596 | 0.1274 |

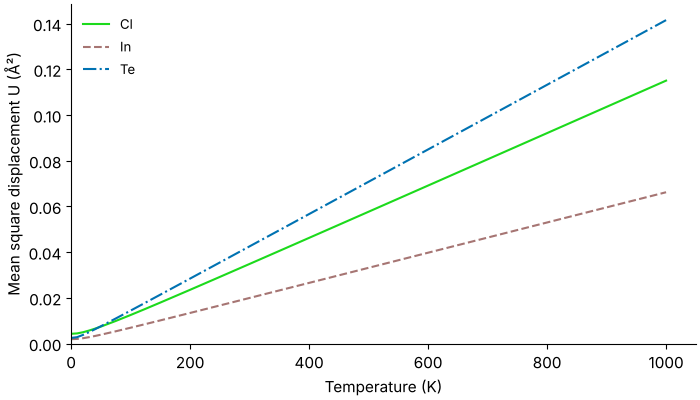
The harmonic mean square displacement along one direction in S8, averaged over directions and over each element's atoms. What remains at 0 K is zero-point motion.

### The strongest X-ray line, worked through

For 6 0 0, d = 5.9894 Å, so 2θ = 14.78° and sin θ/λ = 0.0835 per Å. Each element's sum is over its atoms in the calculated cell of 42, and holds their phases and thermal factors.

| Element | f (electrons) | Sum, real part | Imaginary part |
| --- | --- | --- | --- |
| Cl | 15.72 | 0.925 | 0.000 |
| In | 46.44 | 7.878 | 0.000 |
| Te | 49.19 | 1.969 | 0.000 |

Adding f times each sum gives |F| = 477.2 electrons. The line's strength is |F|² times the number of equivalent reflections, 2, times the Lorentz and polarisation factor (1 + cos²2θ)/(sin²θ·cos θ) = 118.0. Neutrons have the same form without the factor 1 + cos²2θ.

### Lines

From 2θ = 3.1° to 70°, 168 distinct reflections reach 1% of the strongest for X-rays or for neutrons. These are the 150 strongest. Reflections that overlap are listed apart.

| h k l | d (Å) | 2θ (°) | Equivalents | X-ray F (electrons) | X-ray strength (strongest = 100) | Neutron F (fm) | Neutron strength (strongest = 100) |
| --- | --- | --- | --- | --- | --- | --- | --- |
| 2 0 0 | 17.9682 | 4.91 | 2 | 147.1 | 87.4 | 37.2 | 49.2 |
| 1 1 0 | 10.5895 | 8.34 | 4 | 127.6 | 45.5 | 37.8 | 35.3 |
| 4 0 0 | 8.9841 | 9.84 | 2 | 129.2 | 16.7 | 26.4 | 6.2 |
| 3 1 0 | 8.1345 | 10.87 | 4 | 112.0 | 20.6 | 29.7 | 12.9 |
| 5 1 0 | 6.0300 | 14.68 | 4 | 88.8 | 7.0 | 15.9 | 2.0 |
| 6 0 0 | 5.9894 | 14.78 | 2 | 477.2 | 100.0 | 52.3 | 10.9 |
| 1 1 −1 | 5.5638 | 15.92 | 4 | 131.0 | 12.9 | 19.9 | 2.7 |
| 0 2 0 | 5.5407 | 15.98 | 2 | 212.2 | 16.8 | 41.6 | 5.9 |
| 1 1 1 | 5.4567 | 16.23 | 4 | 71.9 | 3.7 | 19.6 | 2.5 |
| 2 2 0 | 5.2947 | 16.73 | 4 | 93.5 | 6.0 | 16.5 | 1.7 |
| 3 1 −1 | 5.1835 | 17.09 | 4 | 226.6 | 33.5 | 31.9 | 6.1 |
| 3 1 1 | 4.9351 | 17.96 | 4 | 235.7 | 32.8 | 39.5 | 8.5 |
| 4 2 0 | 4.7160 | 18.80 | 4 | 95.4 | 4.9 | 11.5 | 0.7 |
| 7 1 0 | 4.6582 | 19.04 | 4 | 54.7 | 1.6 | 0.8 | 0.0 |
| 5 1 1 | 4.2745 | 20.76 | 4 | 110.9 | 5.4 | 18.5 | 1.4 |
| 0 2 1 | 4.2033 | 21.12 | 4 | 59.8 | 1.5 | 7.3 | 0.2 |
| 2 2 −1 | 4.1374 | 21.46 | 4 | 82.1 | 2.8 | 9.5 | 0.3 |
| 6 2 0 | 4.0673 | 21.83 | 4 | 170.6 | 11.4 | 18.1 | 1.2 |
| 2 2 1 | 4.0496 | 21.93 | 4 | 42.4 | 0.7 | 18.7 | 1.3 |
| 7 1 −1 | 3.9034 | 22.76 | 4 | 112.0 | 4.5 | 12.9 | 0.6 |
| 4 2 −1 | 3.8799 | 22.90 | 4 | 111.5 | 4.4 | 26.5 | 2.4 |
| 4 2 1 | 3.7385 | 23.78 | 4 | 33.4 | 0.4 | 23.8 | 1.8 |
| 10 0 0 | 3.5936 | 24.75 | 2 | 33.4 | 0.2 | 30.6 | 1.4 |
| 6 2 −1 | 3.5216 | 25.27 | 4 | 126.8 | 4.7 | 40.1 | 4.5 |
| 8 2 0 | 3.4894 | 25.51 | 4 | 91.6 | 2.4 | 11.2 | 0.3 |
| 9 1 −1 | 3.3496 | 26.59 | 4 | 160.4 | 6.7 | 7.4 | 0.1 |
| 0 0 2 | 3.2257 | 27.63 | 2 | 239.4 | 6.9 | 39.5 | 1.8 |
| 2 0 −2 | 3.2167 | 27.71 | 2 | 23.6 | 0.1 | 57.6 | 3.9 |
| 1 3 −1 | 3.2034 | 27.83 | 4 | 201.0 | 9.5 | 49.4 | 5.7 |
| 1 3 1 | 3.1825 | 28.01 | 4 | 20.5 | 0.1 | 67.2 | 10.4 |
| 9 1 1 | 3.1520 | 28.29 | 4 | 170.2 | 6.6 | 10.2 | 0.2 |
| 8 2 −1 | 3.1460 | 28.35 | 4 | 114.7 | 3.0 | 38.7 | 3.4 |
| 2 0 2 | 3.1347 | 28.45 | 2 | 256.0 | 7.4 | 46.5 | 2.4 |
| 11 1 0 | 3.1336 | 28.46 | 4 | 24.2 | 0.1 | 24.2 | 1.3 |
| 3 3 −1 | 3.1255 | 28.54 | 4 | 261.1 | 15.3 | 37.8 | 3.2 |
| 4 0 −2 | 3.1102 | 28.68 | 2 | 39.8 | 0.2 | 110.3 | 13.4 |
| 3 3 1 | 3.0685 | 29.08 | 4 | 45.1 | 0.4 | 119.3 | 30.5 |
| 10 2 0 | 3.0150 | 29.60 | 4 | 98.2 | 2.0 | 19.1 | 0.8 |
| 12 0 0 | 2.9947 | 29.81 | 2 | 8.2 | 0.0 | 242.8 | 60.2 |
| 5 3 −1 | 2.9686 | 30.08 | 4 | 213.8 | 9.2 | 78.2 | 12.3 |
| 4 0 2 | 2.9667 | 30.10 | 2 | 197.3 | 3.9 | 73.6 | 5.4 |
| 6 0 −2 | 2.9323 | 30.46 | 2 | 27.3 | 0.1 | 189.8 | 35.3 |
| 5 3 1 | 2.8882 | 30.94 | 4 | 21.1 | 0.1 | 177.2 | 59.8 |
| 10 2 −1 | 2.7991 | 31.95 | 4 | 120.5 | 2.6 | 40.5 | 2.9 |
| 0 2 2 | 2.7877 | 32.08 | 4 | 87.7 | 1.3 | 13.3 | 0.3 |
| 5 1 2 | 2.7734 | 32.25 | 4 | 87.1 | 1.3 | 28.7 | 1.4 |
| 7 3 −1 | 2.7652 | 32.35 | 4 | 573.2 | 56.2 | 238.8 | 100.0 |
| 6 0 2 | 2.7559 | 32.46 | 2 | 622.6 | 32.9 | 259.4 | 58.6 |
| 2 4 0 | 2.7380 | 32.68 | 4 | 104.5 | 1.8 | 3.1 | 0.0 |
| 2 2 2 | 2.7284 | 32.80 | 4 | 116.9 | 2.3 | 12.7 | 0.3 |
| 8 0 −2 | 2.7174 | 32.93 | 2 | 37.3 | 0.1 | 49.8 | 2.1 |
| 4 2 −2 | 2.7121 | 33.00 | 4 | 143.6 | 3.4 | 18.5 | 0.6 |
| 7 3 1 | 2.6751 | 33.47 | 4 | 40.6 | 0.3 | 54.7 | 4.9 |
| 4 4 0 | 2.6474 | 33.83 | 4 | 112.2 | 2.0 | 4.1 | 0.0 |
| 12 2 0 | 2.6345 | 34.00 | 4 | 123.6 | 2.3 | 19.8 | 0.6 |
| 6 2 −2 | 2.5917 | 34.58 | 4 | 105.3 | 1.6 | 21.4 | 0.7 |
| 7 1 2 | 2.5721 | 34.85 | 4 | 92.2 | 1.2 | 34.2 | 1.8 |
| 9 3 −1 | 2.5460 | 35.22 | 4 | 391.2 | 21.8 | 157.4 | 37.1 |
| 8 0 2 | 2.5326 | 35.41 | 2 | 354.5 | 8.8 | 141.7 | 14.9 |
| 6 4 0 | 2.5144 | 35.68 | 4 | 125.3 | 2.2 | 14.7 | 0.3 |
| 12 2 −1 | 2.4967 | 35.94 | 4 | 97.4 | 1.3 | 28.2 | 1.1 |
| 10 0 −2 | 2.4943 | 35.98 | 2 | 151.3 | 1.6 | 21.5 | 0.3 |
| 6 2 2 | 2.4675 | 36.38 | 4 | 130.3 | 2.3 | 28.0 | 1.1 |
| 9 3 1 | 2.4559 | 36.56 | 4 | 182.7 | 4.4 | 8.5 | 0.1 |
| 9 1 2 | 2.3669 | 37.98 | 4 | 86.8 | 0.9 | 33.1 | 1.4 |
| 8 4 0 | 2.3580 | 38.13 | 4 | 126.6 | 1.9 | 22.9 | 0.7 |
| 11 3 −1 | 2.3315 | 38.59 | 4 | 201.4 | 4.7 | 88.9 | 10.0 |
| 10 0 2 | 2.3166 | 38.84 | 2 | 180.6 | 1.9 | 79.9 | 4.0 |
| 8 2 2 | 2.3034 | 39.07 | 4 | 153.6 | 2.7 | 29.5 | 1.1 |
| 12 0 −2 | 2.2807 | 39.48 | 2 | 359.4 | 7.1 | 89.5 | 4.9 |
| 10 2 −2 | 2.2744 | 39.59 | 4 | 176.3 | 3.4 | 45.9 | 2.5 |
| 15 1 −1 | 2.2542 | 39.96 | 4 | 143.6 | 2.2 | 6.5 | 0.1 |
| 11 3 1 | 2.2470 | 40.10 | 4 | 341.6 | 12.5 | 94.3 | 10.5 |
| 1 5 0 | 2.2121 | 40.76 | 4 | 90.8 | 0.9 | 35.9 | 1.5 |
| 10 4 0 | 2.1941 | 41.11 | 4 | 134.8 | 1.8 | 30.3 | 1.0 |
| 15 1 1 | 2.1517 | 41.96 | 4 | 141.4 | 1.9 | 7.2 | 0.1 |
| 13 3 −1 | 2.1327 | 42.35 | 4 | 370.0 | 13.0 | 119.7 | 15.4 |
| 12 0 2 | 2.1177 | 42.66 | 2 | 387.7 | 7.0 | 118.4 | 7.4 |
| 1 1 −3 | 2.1165 | 42.69 | 4 | 127.4 | 1.5 | 19.2 | 0.4 |
| 12 2 −2 | 2.1090 | 42.84 | 4 | 123.1 | 1.4 | 29.5 | 0.9 |
| 14 0 −2 | 2.0854 | 43.36 | 2 | 184.5 | 1.5 | 80.0 | 3.3 |
| 2 4 2 | 2.0759 | 43.56 | 4 | 132.3 | 1.6 | 9.0 | 0.1 |
| 3 5 −1 | 2.0732 | 43.62 | 4 | 147.9 | 1.9 | 31.5 | 1.0 |
| 4 4 −2 | 2.0687 | 43.72 | 4 | 187.9 | 3.1 | 40.6 | 1.7 |
| 13 3 1 | 2.0563 | 44.00 | 4 | 204.7 | 3.6 | 91.6 | 8.4 |
| 3 1 3 | 2.0536 | 44.06 | 4 | 128.0 | 1.4 | 32.2 | 1.0 |
| 12 4 0 | 2.0336 | 44.52 | 4 | 133.0 | 1.5 | 33.3 | 1.1 |
| 0 2 3 | 2.0048 | 45.19 | 4 | 101.4 | 0.8 | 40.6 | 1.6 |
| 18 0 0 | 1.9965 | 45.39 | 2 | 298.0 | 3.6 | 15.6 | 0.1 |
| 5 1 3 | 1.9868 | 45.63 | 4 | 151.9 | 1.8 | 43.9 | 1.8 |
| 12 2 2 | 1.9782 | 45.83 | 4 | 133.2 | 1.4 | 39.6 | 1.5 |
| 7 5 −1 | 1.9571 | 46.36 | 4 | 143.5 | 1.6 | 43.4 | 1.7 |
| 15 3 −1 | 1.9539 | 46.44 | 4 | 180.5 | 2.5 | 13.7 | 0.2 |
| 16 2 1 | 1.9423 | 46.73 | 4 | 105.4 | 0.8 | 44.6 | 1.8 |
| 16 0 −2 | 1.9109 | 47.54 | 2 | 303.8 | 3.4 | 138.0 | 8.4 |
| 15 3 1 | 1.8860 | 48.21 | 4 | 326.4 | 7.5 | 148.1 | 18.8 |
| 9 5 −1 | 1.8746 | 48.52 | 4 | 134.7 | 1.3 | 32.0 | 0.9 |
| 8 4 2 | 1.8692 | 48.67 | 4 | 133.8 | 1.2 | 2.9 | 0.0 |
| 1 3 −3 | 1.8621 | 48.87 | 4 | 571.9 | 22.4 | 281.2 | 66.3 |
| 3 3 −3 | 1.8546 | 49.08 | 4 | 150.3 | 1.5 | 62.1 | 3.2 |
| 10 4 −2 | 1.8537 | 49.11 | 4 | 180.6 | 2.2 | 45.1 | 1.7 |
| 0 6 0 | 1.8469 | 49.30 | 2 | 537.4 | 9.7 | 269.8 | 30.1 |
| 2 6 0 | 1.8372 | 49.58 | 4 | 150.0 | 1.5 | 58.6 | 2.8 |
| 14 2 2 | 1.8307 | 49.77 | 4 | 143.6 | 1.4 | 35.7 | 1.0 |
| 4 6 0 | 1.8091 | 50.40 | 4 | 132.3 | 1.1 | 40.5 | 1.3 |
| 17 1 −2 | 1.8070 | 50.47 | 4 | 94.9 | 0.6 | 42.2 | 1.4 |
| 7 3 −3 | 1.7845 | 51.15 | 4 | 324.6 | 6.5 | 58.4 | 2.7 |
| 5 3 3 | 1.7719 | 51.53 | 4 | 296.3 | 5.3 | 32.5 | 0.8 |
| 6 6 0 | 1.7649 | 51.76 | 4 | 285.3 | 4.9 | 41.0 | 1.3 |
| 18 0 −2 | 1.7570 | 52.01 | 2 | 444.8 | 5.9 | 225.3 | 19.2 |
| 17 3 1 | 1.7356 | 52.70 | 4 | 408.2 | 9.6 | 210.3 | 32.8 |
| 19 3 −1 | 1.6559 | 55.44 | 4 | 51.4 | 0.1 | 145.9 | 14.5 |
| 9 3 3 | 1.6450 | 55.84 | 4 | 39.5 | 0.1 | 42.9 | 1.2 |
| 18 0 2 | 1.6439 | 55.88 | 2 | 54.7 | 0.1 | 159.5 | 8.6 |
| 20 0 −2 | 1.6217 | 56.72 | 2 | 152.3 | 0.6 | 72.2 | 1.7 |
| 19 3 1 | 1.6033 | 57.43 | 4 | 165.1 | 1.3 | 79.4 | 4.1 |
| 2 0 4 | 1.5959 | 57.72 | 2 | 50.6 | 0.1 | 108.6 | 3.8 |
| 2 6 2 | 1.5913 | 57.90 | 4 | 217.4 | 2.2 | 50.8 | 1.6 |
| 13 3 −3 | 1.5903 | 57.94 | 4 | 55.6 | 0.1 | 189.3 | 22.8 |
| 14 4 2 | 1.5889 | 58.00 | 4 | 158.9 | 1.2 | 44.4 | 1.3 |
| 4 6 −2 | 1.5880 | 58.03 | 4 | 65.5 | 0.2 | 106.0 | 7.1 |
| 6 0 −4 | 1.5872 | 58.07 | 2 | 167.5 | 0.6 | 70.7 | 1.6 |
| 11 3 3 | 1.5726 | 58.66 | 4 | 51.3 | 0.1 | 192.9 | 23.3 |
| 12 6 0 | 1.5720 | 58.68 | 4 | 38.9 | 0.1 | 187.8 | 22.0 |
| 4 6 2 | 1.5679 | 58.85 | 4 | 87.0 | 0.3 | 44.6 | 1.2 |
| 4 0 4 | 1.5674 | 58.87 | 2 | 56.8 | 0.1 | 133.2 | 5.5 |
| 6 6 −2 | 1.5628 | 59.06 | 4 | 39.8 | 0.1 | 146.1 | 13.2 |
| 8 0 −4 | 1.5551 | 59.38 | 2 | 365.8 | 2.9 | 185.2 | 10.5 |
| 1 5 −3 | 1.5455 | 59.79 | 4 | 158.3 | 1.1 | 53.3 | 1.7 |
| 4 2 −4 | 1.5446 | 59.83 | 4 | 167.5 | 1.2 | 67.0 | 2.7 |
| 6 6 2 | 1.5342 | 60.27 | 4 | 369.6 | 5.8 | 197.3 | 23.3 |
| 21 3 −1 | 1.5333 | 60.32 | 4 | 34.4 | 0.1 | 105.6 | 6.7 |
| 20 0 2 | 1.5224 | 60.79 | 2 | 33.0 | 0.0 | 94.7 | 2.7 |
| 3 7 1 | 1.5216 | 60.83 | 4 | 171.5 | 1.2 | 59.4 | 2.1 |
| 10 0 −4 | 1.5140 | 61.17 | 2 | 283.7 | 1.7 | 145.1 | 6.2 |
| 24 0 0 | 1.4974 | 61.92 | 2 | 469.8 | 4.4 | 261.9 | 19.7 |
| 5 5 3 | 1.4927 | 62.13 | 4 | 152.9 | 0.9 | 51.8 | 1.5 |
| 8 6 2 | 1.4923 | 62.16 | 4 | 294.0 | 3.4 | 145.9 | 12.2 |
| 21 3 1 | 1.4870 | 62.40 | 4 | 187.9 | 1.4 | 53.7 | 1.6 |
| 12 0 −4 | 1.4662 | 63.39 | 2 | 167.5 | 0.5 | 84.5 | 2.0 |
| 10 6 2 | 1.4441 | 64.47 | 4 | 82.1 | 0.2 | 47.8 | 1.2 |
| 12 6 −2 | 1.4353 | 64.92 | 4 | 223.7 | 1.8 | 64.7 | 2.3 |
| 10 0 4 | 1.4323 | 65.07 | 2 | 242.3 | 1.1 | 80.9 | 1.8 |
| 14 0 −4 | 1.4137 | 66.03 | 2 | 266.9 | 1.2 | 103.8 | 2.8 |
| 12 6 2 | 1.3919 | 67.20 | 4 | 246.1 | 2.0 | 88.8 | 4.0 |
| 4 4 −4 | 1.3909 | 67.26 | 4 | 159.3 | 0.9 | 54.0 | 1.5 |
| 14 6 −2 | 1.3826 | 67.72 | 4 | 92.4 | 0.3 | 50.9 | 1.3 |
| 12 0 4 | 1.3780 | 67.98 | 2 | 172.0 | 0.5 | 87.3 | 1.9 |
| 19 3 −3 | 1.3703 | 68.41 | 4 | 206.0 | 1.4 | 0.4 | 0.0 |
| 17 3 3 | 1.3534 | 69.38 | 4 | 223.4 | 1.6 | 21.9 | 0.2 |

## Limits

As a test, six supercells were drawn from the harmonic phonons' own distribution of displacements, with zero-point motion. This is the rms force that the harmonic constants miss in them, as a share of the whole, at the first of 100, 300 and 600 K where it passes 40%. The test's supercell is smaller than the phonons', and has harmonic constants of its own. A large share need not shift an element's mean frequency much.

| T (K) | All atoms of S8 | Cl | In | Te |
| --- | --- | --- | --- | --- |
| 300 | 34% | 34% | 28% | 45% |
| 600 | 47% | 47% | 41% | 60% |

Texture, absorption, anomalous scattering and diffuse scattering are left out. Neutrons are strongly absorbed by natural In, and that absorption is left out. With the force constants interpolated between the supercell's own wave vectors, S8 has imaginary modes down to 0.32i THz, which are left out of any sum that meets them. At q = (−1/2, −1/2, 0) in the conventional cell's reciprocal axes, interpolation gives 0.32i THz, and a supercell that holds that wave vector gives 0.34 THz. So that mode is an artefact of the interpolation. False softness tends to overstate the atoms' thermal motion, and makes other values that hang on the lowest modes less sure. In S8 47% of the rms force at 600 K isn't harmonic, so its values at that temperature and above are rough. For Te in S8 45% of the rms force isn't harmonic at 300 K, so that element's motion is rough from there. No separate long-range electric term is added to the phonons, so the splitting of longitudinal from transverse optical modes is missing at Γ and rough near it.




Further known sources of error: the form of the fit or interpolation.